# Inelastic neutron scattering: NaZn6Cu6Ag5I24, polymorph F2

The nominal charges in NaZn6Cu6Ag5I24 are Na +1, Zn +2, Cu +1, Ag +1 and I -1.

The phonons here are calculated in the learned interatomic potential that was used for the structure search.

A neutron that creates a phonon loses that phonon's energy, so the scattering at each momentum transfer Q maps the spectrum. For one mode of angular frequency ω and eigenvector e, the strength is |Σ b·exp(−Q·U·Q/2)·(Q·e)/√m|²·(n + 1)·ħ/(2ω). Σ runs over the primitive cell's N atoms, b is the natural element's coherent scattering length in pymatgen's table, U the atom's mean square displacement, m its mass and n the mode's occupation. The dynamical matrix is taken at Q with the atoms' positions in its phases, so e already holds the phase factor through which the atoms interfere. S(Q, E) is the sum of the strengths in an energy bin, averaged over the directions of Q, and divided by N and by the bin's width. Modes under 0.1 THz are left out.

Polymorph F2 is an ensemble of orderings. This covers ordering F2-51 (P1, 42 atoms), ordering F2-199 (P1, 42 atoms) and ordering F2-1 (P1, 42 atoms), which stand for 48%, 31% and 15% of its weight at 300 K, each for itself and for any uncalculated orderings that are assigned to it.

## Ordering F2-51

The phonons are the learned potential's, from a supercell of 1344 atoms. In each of 40 shells of Q, 0.25 1/Å thick, 100 vectors were drawn at random. The table gives S(Q, E) in thousandths of fm² per meV and atom, averaged over ranges of Q in 1/Å. Empty rows are skipped. Below the optical modes the scattering comes from few of the vectors, and is the least sure. Warming fills the low modes, but its thermal factor also weakens every one-phonon line, so the warm spectrum can lie under the cold one at high energies.

| Energy (meV) | 20 K, Q 0 to 2 | 20 K, Q 2 to 4 | 20 K, Q 4 to 6 | 20 K, Q 6 to 8 | 20 K, Q 8 to 10 | 300 K, Q 2 to 10 |
| --- | --- | --- | --- | --- | --- | --- |
| 0.0 to 0.6 | 0.4 | 0.4 | 4.9 | 16.0 | 26.6 | 35.9 |
| 0.6 to 1.3 | 4.3 | 13.3 | 107.0 | 211.6 | 141.9 | 433.1 |
| 1.3 to 1.9 | 5.5 | 49.7 | 140.4 | 168.7 | 221.5 | 452.8 |
| 1.9 to 2.6 | 6.2 | 62.2 | 157.1 | 399.7 | 444.1 | 637.1 |
| 2.6 to 3.2 | 12.5 | 100.1 | 323.4 | 534.4 | 736.6 | 859.2 |
| 3.2 to 3.9 | 12.8 | 159.7 | 428.1 | 693.6 | 1053.7 | 1052.8 |
| 3.9 to 4.5 | 10.1 | 140.9 | 379.5 | 640.2 | 933.0 | 851.4 |
| 4.5 to 5.2 | 8.3 | 117.9 | 299.6 | 516.0 | 757.2 | 642.3 |
| 5.2 to 5.8 | 7.5 | 104.4 | 269.7 | 459.3 | 645.5 | 536.8 |
| 5.8 to 6.5 | 6.1 | 94.5 | 238.4 | 401.9 | 595.9 | 452.8 |
| 6.5 to 7.1 | 5.4 | 85.0 | 210.1 | 350.3 | 518.7 | 381.0 |
| 7.1 to 7.8 | 4.9 | 73.6 | 193.3 | 319.4 | 505.9 | 329.2 |
| 7.8 to 8.4 | 2.3 | 34.8 | 81.2 | 148.2 | 206.7 | 132.7 |
| 8.4 to 9.1 | 0.2 | 3.2 | 8.3 | 17.3 | 19.1 | 13.1 |
| 9.7 to 10.4 | 0.7 | 5.8 | 14.9 | 26.5 | 39.5 | 18.3 |
| 10.4 to 11.0 | 1.1 | 9.2 | 21.8 | 41.7 | 65.3 | 31.3 |
| 11.0 to 11.7 | 1.7 | 13.1 | 32.4 | 58.6 | 91.3 | 41.7 |
| 11.7 to 12.3 | 1.6 | 11.5 | 26.6 | 52.7 | 84.4 | 33.8 |
| 12.3 to 13.0 | 3.1 | 20.9 | 49.1 | 95.8 | 130.5 | 55.4 |
| 13.0 to 13.6 | 3.8 | 23.7 | 56.2 | 105.2 | 149.1 | 56.4 |
| 13.6 to 14.2 | 4.2 | 24.0 | 61.6 | 108.3 | 159.9 | 56.7 |
| 14.2 to 14.9 | 5.7 | 30.4 | 76.8 | 145.9 | 208.3 | 70.7 |
| 14.9 to 15.5 | 5.3 | 28.1 | 68.7 | 127.9 | 180.0 | 61.0 |
| 15.5 to 16.2 | 6.5 | 30.8 | 79.2 | 145.0 | 215.7 | 69.5 |
| 16.2 to 16.8 | 10.5 | 48.3 | 122.7 | 229.6 | 339.3 | 105.8 |
| 16.8 to 17.5 | 12.3 | 56.9 | 145.0 | 256.9 | 395.0 | 120.7 |
| 17.5 to 18.1 | 1.4 | 5.9 | 17.6 | 31.5 | 46.6 | 14.1 |
| 20.7 to 21.4 | 3.9 | 19.0 | 47.0 | 83.3 | 123.3 | 34.8 |
| 21.4 to 22.0 | 4.4 | 22.4 | 58.1 | 104.8 | 151.6 | 49.5 |
| 22.0 to 22.7 | 4.2 | 19.1 | 48.8 | 89.0 | 139.8 | 42.3 |
| 22.7 to 23.3 | 2.1 | 9.7 | 26.4 | 50.5 | 76.1 | 22.0 |
| 23.3 to 24.0 | 3.3 | 15.2 | 38.3 | 74.3 | 103.6 | 31.2 |
| 24.0 to 24.6 | 0.6 | 3.4 | 8.0 | 17.0 | 27.7 | 7.3 |
| 24.6 to 25.3 | 0.1 | 0.5 | 1.7 | 2.2 | 3.8 | 1.2 |

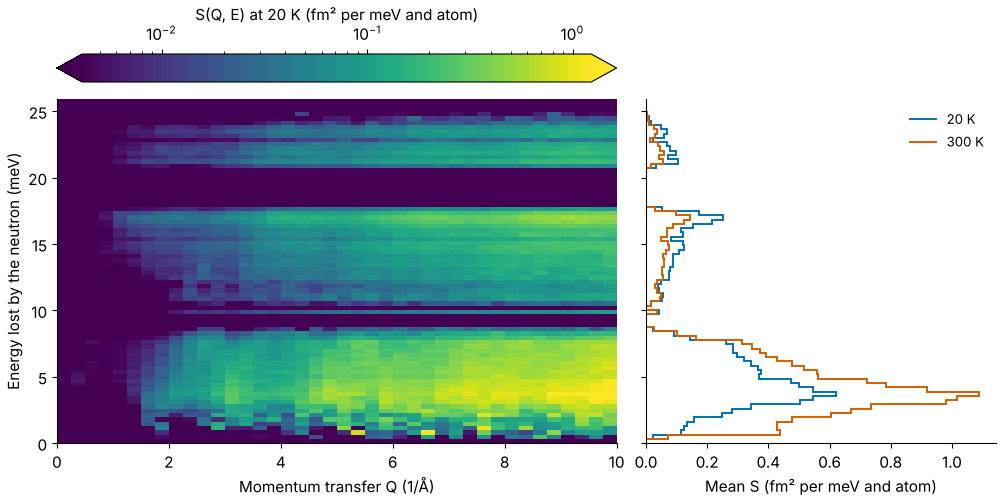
The coherent one-phonon scattering by a powder of ordering F2-51 at 20 K (left, on a logarithmic scale), and its mean over Q from 2 to 10 1/Å at two temperatures (right). The speckle comes from sampling 100 vectors in each shell of Q.

These are the peaks of the mean spectrum at 20 K. A peak is a bin, 0.32 meV wide, that stands over three combined standard errors above the dip between it and any higher one. The search starts after the first bin that lies wholly above 0.1 THz, and at most the ten highest are listed.

| Energy (meV) | THz | S (fm² per meV and atom) | Standard error of S over ten batches of directions |
| --- | --- | --- | --- |
| 3.7 | 0.90 | 0.6217 | ±0.0123 |
| 9.9 | 2.39 | 0.0433 | ±0.0007 |
| 11.2 | 2.70 | 0.0548 | ±0.0015 |
| 14.7 | 3.56 | 0.1229 | ±0.0017 |
| 17.0 | 4.11 | 0.2523 | ±0.0015 |
| 21.2 | 5.13 | 0.1030 | ±0.0018 |
| 21.9 | 5.29 | 0.0972 | ±0.0014 |
| 23.5 | 5.68 | 0.0671 | ±0.0012 |

## Ordering F2-199

The phonons are the learned potential's, from a supercell of 1344 atoms. In each of 40 shells of Q, 0.25 1/Å thick, 100 vectors were drawn at random. The table gives S(Q, E) in thousandths of fm² per meV and atom, averaged over ranges of Q in 1/Å. Empty rows are skipped. Below the optical modes the scattering comes from few of the vectors, and is the least sure. Warming fills the low modes, but its thermal factor also weakens every one-phonon line, so the warm spectrum can lie under the cold one at high energies.

| Energy (meV) | 20 K, Q 0 to 2 | 20 K, Q 2 to 4 | 20 K, Q 4 to 6 | 20 K, Q 6 to 8 | 20 K, Q 8 to 10 | 300 K, Q 2 to 10 |
| --- | --- | --- | --- | --- | --- | --- |
| 0.0 to 0.7 | 0.9 | 0.1 | 36.0 | 66.0 | 25.9 | 128.5 |
| 0.7 to 1.3 | 4.8 | 16.8 | 96.9 | 216.7 | 164.7 | 441.4 |
| 1.3 to 2.0 | 5.3 | 47.9 | 130.8 | 194.2 | 217.0 | 455.2 |
| 2.0 to 2.6 | 6.7 | 62.5 | 180.6 | 395.0 | 478.2 | 666.4 |
| 2.6 to 3.3 | 12.9 | 103.7 | 325.5 | 526.1 | 728.1 | 854.0 |
| 3.3 to 3.9 | 12.7 | 159.5 | 431.8 | 699.1 | 1055.8 | 1049.6 |
| 3.9 to 4.6 | 9.7 | 135.4 | 367.4 | 633.3 | 905.7 | 827.0 |
| 4.6 to 5.2 | 8.4 | 117.6 | 307.9 | 512.1 | 777.6 | 648.6 |
| 5.2 to 5.9 | 7.4 | 109.2 | 257.8 | 467.5 | 651.3 | 535.4 |
| 5.9 to 6.5 | 5.8 | 89.9 | 232.9 | 386.5 | 564.0 | 433.7 |
| 6.5 to 7.2 | 5.9 | 89.8 | 215.6 | 371.5 | 549.5 | 396.6 |
| 7.2 to 7.8 | 4.6 | 67.9 | 182.7 | 301.2 | 469.1 | 304.6 |
| 7.8 to 8.5 | 2.0 | 32.0 | 75.8 | 133.6 | 186.2 | 121.7 |
| 8.5 to 9.1 | 0.3 | 3.6 | 9.4 | 19.5 | 19.7 | 14.7 |
| 9.8 to 10.4 | 0.7 | 5.7 | 15.0 | 26.6 | 38.1 | 18.1 |
| 10.4 to 11.1 | 1.3 | 10.4 | 27.3 | 50.0 | 76.3 | 37.2 |
| 11.1 to 11.7 | 1.6 | 12.2 | 28.2 | 50.9 | 87.7 | 37.3 |
| 11.7 to 12.4 | 1.7 | 12.8 | 27.4 | 54.6 | 89.3 | 35.2 |
| 12.4 to 13.0 | 3.0 | 20.4 | 51.6 | 99.5 | 134.2 | 57.4 |
| 13.0 to 13.7 | 3.5 | 21.7 | 48.7 | 95.1 | 133.5 | 49.4 |
| 13.7 to 14.3 | 5.0 | 27.7 | 70.6 | 131.9 | 185.4 | 65.8 |
| 14.3 to 15.0 | 5.2 | 27.6 | 72.8 | 128.9 | 186.2 | 63.4 |
| 15.0 to 15.6 | 5.6 | 28.4 | 73.6 | 130.5 | 195.9 | 63.7 |
| 15.6 to 16.3 | 9.4 | 42.9 | 106.6 | 201.0 | 291.4 | 93.3 |
| 16.3 to 16.9 | 12.5 | 58.1 | 146.1 | 264.7 | 404.9 | 125.9 |
| 16.9 to 17.6 | 6.9 | 32.3 | 84.4 | 151.1 | 227.1 | 70.4 |
| 17.6 to 18.2 | 1.5 | 6.8 | 18.1 | 34.4 | 48.7 | 14.4 |
| 20.8 to 21.5 | 4.3 | 21.2 | 52.9 | 95.5 | 141.8 | 43.7 |
| 21.5 to 22.1 | 4.3 | 20.7 | 54.3 | 98.0 | 149.0 | 46.0 |
| 22.1 to 22.8 | 3.8 | 17.4 | 46.8 | 83.5 | 123.8 | 38.2 |
| 22.8 to 23.4 | 2.8 | 14.1 | 34.3 | 64.6 | 95.0 | 26.3 |
| 23.4 to 24.1 | 2.6 | 11.4 | 29.3 | 57.6 | 85.3 | 25.1 |
| 24.1 to 24.7 | 0.7 | 3.4 | 8.2 | 17.4 | 26.7 | 7.4 |
| 24.7 to 25.4 | 0.1 | 0.4 | 1.2 | 1.7 | 3.1 | 0.9 |

These are the peaks of the mean spectrum at 20 K. A peak is a bin, 0.33 meV wide, that stands over three combined standard errors above the dip between it and any higher one. The search starts after the first bin that lies wholly above 0.1 THz, and at most the ten highest are listed.

| Energy (meV) | THz | S (fm² per meV and atom) | Standard error of S over ten batches of directions |
| --- | --- | --- | --- |
| 3.7 | 0.90 | 0.6001 | ±0.0092 |
| 10.9 | 2.64 | 0.0510 | ±0.0014 |
| 12.9 | 3.11 | 0.0798 | ±0.0015 |
| 13.8 | 3.34 | 0.1180 | ±0.0017 |
| 14.8 | 3.58 | 0.1105 | ±0.0020 |
| 15.8 | 3.82 | 0.1938 | ±0.0036 |
| 16.8 | 4.05 | 0.2422 | ±0.0026 |
| 21.3 | 5.15 | 0.0833 | ±0.0010 |
| 22.0 | 5.31 | 0.0854 | ±0.0011 |
| 23.3 | 5.63 | 0.0543 | ±0.0009 |

## Ordering F2-1

The phonons are the learned potential's, from a supercell of 1344 atoms. In each of 40 shells of Q, 0.25 1/Å thick, 100 vectors were drawn at random. The table gives S(Q, E) in thousandths of fm² per meV and atom, averaged over ranges of Q in 1/Å. Empty rows are skipped. Below the optical modes the scattering comes from few of the vectors, and is the least sure. Warming fills the low modes, but its thermal factor also weakens every one-phonon line, so the warm spectrum can lie under the cold one at high energies.

| Energy (meV) | 20 K, Q 0 to 2 | 20 K, Q 2 to 4 | 20 K, Q 4 to 6 | 20 K, Q 6 to 8 | 20 K, Q 8 to 10 | 300 K, Q 2 to 10 |
| --- | --- | --- | --- | --- | --- | --- |
| 0.0 to 0.7 | 0.7 | 0.5 | 84.2 | 27.6 | 8.1 | 178.2 |
| 0.7 to 1.3 | 3.9 | 17.6 | 38.0 | 154.6 | 161.9 | 307.3 |
| 1.3 to 2.0 | 3.7 | 40.8 | 137.5 | 189.1 | 234.9 | 458.1 |
| 2.0 to 2.6 | 5.9 | 53.1 | 155.2 | 332.1 | 385.4 | 579.5 |
| 2.6 to 3.3 | 13.0 | 99.2 | 314.5 | 535.9 | 726.0 | 888.1 |
| 3.3 to 3.9 | 13.2 | 163.9 | 442.0 | 722.1 | 1046.5 | 1108.5 |
| 3.9 to 4.6 | 9.9 | 141.6 | 370.2 | 654.5 | 952.8 | 865.0 |
| 4.6 to 5.2 | 8.7 | 122.3 | 319.9 | 529.4 | 778.0 | 675.3 |
| 5.2 to 5.9 | 7.7 | 108.2 | 278.3 | 475.6 | 659.5 | 552.8 |
| 5.9 to 6.5 | 5.9 | 90.7 | 228.3 | 395.8 | 609.9 | 443.6 |
| 6.5 to 7.2 | 5.2 | 81.7 | 199.7 | 326.7 | 481.0 | 362.8 |
| 7.2 to 7.8 | 5.1 | 77.8 | 202.6 | 329.7 | 523.9 | 343.6 |
| 7.8 to 8.5 | 1.8 | 28.9 | 67.4 | 127.3 | 161.4 | 109.8 |
| 8.5 to 9.1 | 0.0 | 0.5 | 0.2 | 3.7 | 2.6 | 1.8 |
| 9.1 to 9.8 | 0.0 | 0.2 | 0.6 | 0.8 | 0.6 | 0.6 |
| 9.8 to 10.4 | 0.7 | 5.6 | 14.1 | 26.2 | 38.9 | 18.5 |
| 10.4 to 11.1 | 1.3 | 10.5 | 26.4 | 48.5 | 73.6 | 36.6 |
| 11.1 to 11.7 | 1.6 | 12.1 | 28.1 | 51.7 | 91.5 | 38.4 |
| 11.7 to 12.4 | 1.6 | 12.2 | 27.8 | 54.4 | 86.5 | 35.4 |
| 12.4 to 13.0 | 3.1 | 21.3 | 50.1 | 103.3 | 134.8 | 59.3 |
| 13.0 to 13.7 | 2.8 | 17.1 | 39.8 | 75.6 | 104.3 | 41.0 |
| 13.7 to 14.3 | 6.5 | 36.1 | 92.4 | 168.5 | 246.1 | 87.1 |
| 14.3 to 15.0 | 4.2 | 23.8 | 58.5 | 110.0 | 158.6 | 55.5 |
| 15.0 to 15.6 | 6.5 | 29.8 | 77.6 | 136.8 | 200.4 | 67.4 |
| 15.6 to 16.3 | 5.4 | 25.1 | 66.1 | 120.8 | 178.6 | 59.5 |
| 16.3 to 16.9 | 10.4 | 49.7 | 123.2 | 219.5 | 337.0 | 102.6 |
| 16.9 to 17.6 | 10.0 | 46.4 | 121.4 | 220.8 | 328.2 | 100.4 |
| 17.6 to 18.2 | 3.3 | 15.1 | 38.8 | 74.0 | 112.1 | 31.5 |
| 20.2 to 20.8 | 1.0 | 5.1 | 13.0 | 22.3 | 29.5 | 7.8 |
| 20.8 to 21.5 | 3.4 | 17.3 | 43.5 | 77.3 | 121.9 | 38.2 |
| 21.5 to 22.1 | 5.0 | 23.9 | 60.7 | 112.3 | 165.9 | 52.5 |
| 22.1 to 22.8 | 3.5 | 16.9 | 42.7 | 79.0 | 119.6 | 35.8 |
| 22.8 to 23.4 | 2.2 | 10.5 | 28.2 | 51.8 | 76.6 | 23.3 |
| 23.4 to 24.1 | 2.8 | 12.0 | 32.1 | 62.9 | 88.7 | 27.8 |
| 24.1 to 24.8 | 0.5 | 2.8 | 6.4 | 14.4 | 24.1 | 6.2 |
| 24.8 to 25.4 | 0.1 | 0.3 | 1.1 | 1.3 | 2.8 | 0.7 |

These are the peaks of the mean spectrum at 20 K. A peak is a bin, 0.33 meV wide, that stands over three combined standard errors above the dip between it and any higher one. The search starts after the first bin that lies wholly above 0.1 THz, and at most the ten highest are listed.

| Energy (meV) | THz | S (fm² per meV and atom) | Standard error of S over ten batches of directions |
| --- | --- | --- | --- |
| 3.4 | 0.83 | 0.6043 | ±0.0157 |
| 5.0 | 1.22 | 0.4599 | ±0.0089 |
| 7.3 | 1.77 | 0.3184 | ±0.0053 |
| 12.5 | 3.03 | 0.0793 | ±0.0019 |
| 13.8 | 3.35 | 0.1400 | ±0.0021 |
| 15.5 | 3.74 | 0.1219 | ±0.0025 |
| 16.8 | 4.06 | 0.2510 | ±0.0035 |
| 21.0 | 5.08 | 0.0875 | ±0.0017 |
| 21.7 | 5.24 | 0.0916 | ±0.0015 |
| 23.6 | 5.71 | 0.0667 | ±0.0017 |

## Limits

As a test, six supercells were drawn from the harmonic phonons' own distribution of displacements, with zero-point motion. This is the rms force that the harmonic constants miss in them, as a share of the whole, at the first of 100, 300 and 600 K where it passes 40%. The test's supercell is smaller than the phonons', and has harmonic constants of its own. A large share need not shift an element's mean frequency much.

| T (K) | All atoms of ordering F2-51 | Zn | Cu | Ag | Na | I |
| --- | --- | --- | --- | --- | --- | --- |
| 300 | 37% | 31% | 49% | 45% | 35% | 35% |
| 600 | 52% | 41% | 62% | 65% | 55% | 49% |

| T (K) | All atoms of ordering F2-199 | Zn | Ag | Cu | Na | I |
| --- | --- | --- | --- | --- | --- | --- |
| 300 | 36% | 30% | 46% | 49% | 42% | 33% |
| 600 | 49% | 41% | 58% | 62% | 56% | 45% |

| T (K) | All atoms of ordering F2-1 | Na | Cu | Zn | Ag | I |
| --- | --- | --- | --- | --- | --- | --- |
| 300 | 38% | 40% | 47% | 32% | 52% | 35% |
| 600 | 50% | 59% | 60% | 42% | 63% | 47% |

The bars cover the sampling alone. Incoherent scattering, absorption, scattering by several phonons and the modes' widths are left out, as is which Q and E an instrument can reach. In ordering F2-51 52% of the rms force at 600 K isn't harmonic, so its values at that temperature and above are rough. For Cu in ordering F2-51 49% of the rms force isn't harmonic at 300 K, so that element's motion is rough from there. In ordering F2-199 49% of the rms force at 600 K isn't harmonic, so its values at that temperature and above are rough. For Cu in ordering F2-199 49% of the rms force isn't harmonic at 300 K, so that element's motion is rough from there. In ordering F2-1 50% of the rms force at 600 K isn't harmonic, so its values at that temperature and above are rough. For Ag in ordering F2-1 52% of the rms force isn't harmonic at 300 K, so that element's motion is rough from there. No separate long-range electric term is added to the phonons, so the splitting of longitudinal from transverse optical modes is missing at Γ and rough near it.
